# Polymorphs under pressure: CaAlSClO, polymorph S2

DFT here is VASP in r²SCAN+rVV10.

The nominal charges in CaAlSClO are Ca +2, Al +3, S -2, Cl -1 and O -2.

## The polymorphs of CaAlSClO under pressure

Pressure favours the denser polymorph, since its free energy rises at a rate equal to its volume. All are counted from S2, which has the lowest free energy at 300 K among those calculated in DFT, though it need not have the lowest static energy. To first order, one that lies ΔF above it and differs in volume by ΔV overtakes it at P = −ΔF/ΔV, where one GPa times one Å³ is 6.2415 meV. The static energy ΔE gives a second estimate, without vibrations or the orderings' entropy.

No new runs are needed for this. A static energy is that of the polymorph's lowest state, as it was relaxed for the ranking in r²SCAN+rVV10, with no spin–orbit coupling, and a volume is the mean over its states by their shares at 300 K. The free energies are those of the polymorphs' ranking, which adds the learned potential's harmonic vibrations and the orderings' entropy to DFT's energies. A relaxation settles a volume only roughly, so a ΔV within a chosen 0.5%, here 0.105 Å³/atom, is taken to leave the crossing unresolved.

| polymorph | volume (Å³/atom) | ΔV (Å³/atom) | ΔF at 300 K (meV/atom) | static ΔE (meV/atom) | crossing at 300 K (GPa) | static crossing (GPa) |
| --- | --- | --- | --- | --- | --- | --- |
| S2 | 20.963 | 0.000 | 0.00 | 0.00 | — | — |
| S3 | 20.849 | -0.114 | +1.85 | +2.18 | 2.60 | 3.06 |
| S5 | 20.721 | -0.242 | +2.35 | +2.40 | 1.56 | 1.59 |
| S6 | 20.868 | -0.095 | +3.04 | +3.67 | unresolved | unresolved |
| S4 | 21.155 | +0.192 | +3.43 | +2.63 | none | none |
| S1 | 22.484 | +1.521 | +3.83 | +6.77 | none | none |
| S8 | 20.873 | -0.090 | +4.06 | +3.47 | unresolved | unresolved |
| S7 | 21.213 | +0.250 | +4.59 | +4.48 | none | none |
| S9 | 21.018 | +0.055 | +5.05 | +4.01 | unresolved | unresolved |
| S302 | 19.853 | -1.110 | +15.30 | +14.49 | 2.21 | 2.09 |
| S241 | 21.211 | +0.248 | +15.72 | +17.70 | none | none |

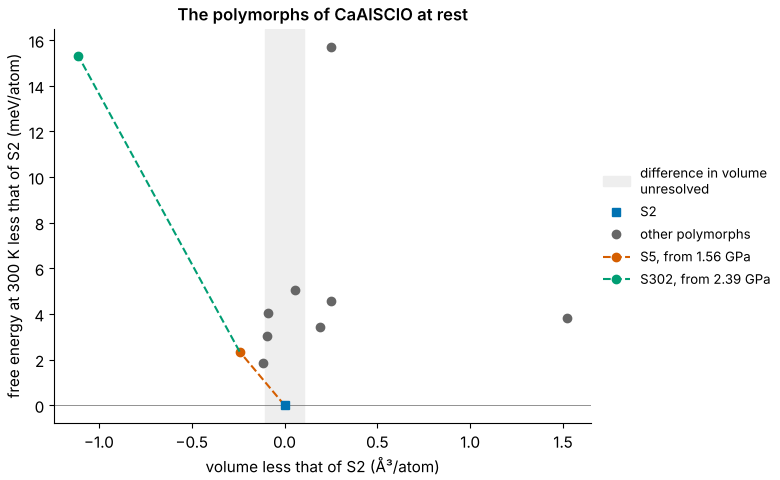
Each polymorph's free energy at 300 K against its static volume, both counted from those of S2. Pressure favours the points to the left. A dashed line leads to each polymorph that takes over, and its steepness is proportional to the pressure at which it does.

First order neglects that two polymorphs may compress differently, so it holds only at a pressure that is small beside the bulk modulus. That of S2 is 37.8 GPa, and the order is followed to a fifth of it, 7.6 GPa. At 300 K, S5 takes over from S2 at 2.35/(0.242 × 6.2415) = 1.56 GPa. Moving their difference in volume by 0.105 either way makes that 1.09 to 2.75 GPa, and each meV per atom of error in their free energies moves it by 0.66 GPa. At 300 K, S302 takes over from S5 at 12.95/(0.868 × 6.2415) = 2.39 GPa. Moving their difference in volume by 0.105 either way makes that 2.13 to 2.72 GPa, and each meV per atom of error in their free energies moves it by 0.18 GPa. Allowing for a volume that is up to 0.105 Å³/atom smaller than calculated, S3 might overtake S2 below 1.56 GPa.

### How far to trust it

The thermal terms are the learned potential's and harmonic, which is poor for a polymorph with soft modes, and nothing here measures their error. The volumes are static ones at rest, so thermal expansion is left out. Only polymorphs that were calculated in DFT are compared, so a denser one that is high at rest would be missed, and so would decomposition into other compounds.
